# The vibrations of K3CrB2O6

The nominal charges in K3CrB2O6 are K +1, Cr +3, B +3 and O -2. These are the harmonic vibrations of its low states, in a learned interatomic potential.

## S1, at 0.0 meV/atom

Harmonic phonons, in a supercell of 72 atoms: the mean frequency is 13.58 THz and the highest 42.52 THz.
At Γ, in THz: 0.00 0.00 0.00 1.61 2.01 2.44 2.88 3.04 3.09 3.29 3.85 3.99 4.27 4.29 4.43 4.63 4.71 4.78 5.15 5.39 5.49 5.57 5.77 6.04 6.21 6.25 6.42 6.76 7.45 7.64 7.78 8.15 8.50 8.52 8.79 9.47 9.52 9.82 10.30 10.47 10.76 11.32 11.79 12.10 12.49 12.82 13.10 13.23 16.87 16.97 16.99 17.06 19.86 20.26 20.39 21.01 22.09 22.54 23.11 23.47 27.57 27.68 27.78 27.81 34.95 35.10 35.48 35.63 39.28 39.37 39.43 42.52
At the few wave vectors tested for instability, no mode lies below 0.3i THz.
The zero-point energy is 84.2 meV/atom. The vibrational free energy is 54.6 meV/atom at 300 K and -149.1 at 900 K, with entropies of 2.38 and 5.13 k per atom.

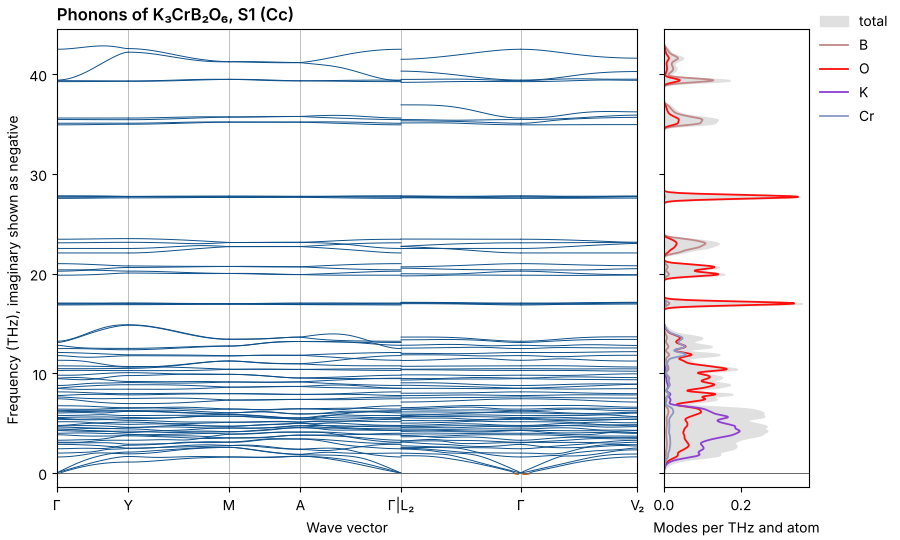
The phonon dispersion of S1, the lowest state, and its density of states by element, from finite displacements in a supercell of 768 atoms in the learned potential, with no splitting of longitudinal and transverse optical modes at Γ. A branch dips to 0.10i THz, but only where it is interpolated: at the wave vectors that the supercell holds, none is imaginary. The top tenth of the frequency range, which ends near 42.9 THz, is 75% B and 25% O by kinetic energy, and the lowest 15% of the modes are 59% K and 29% O.

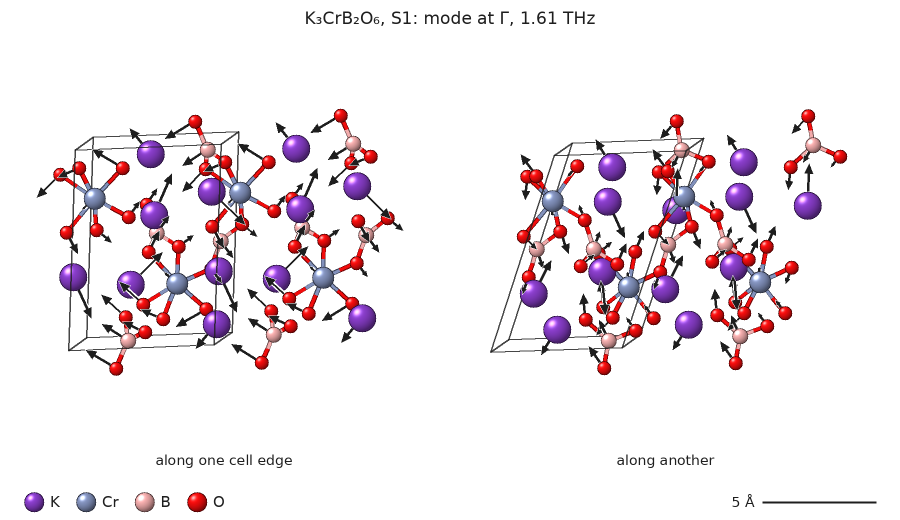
The lowest optical mode at Γ, in S1: 1.61 THz (54 cm⁻¹). By kinetic energy it is 66% K and 28% O. The arrows give the atoms' displacements, much enlarged and seen along two edges of the cell. Those under 15% of the largest are left out.

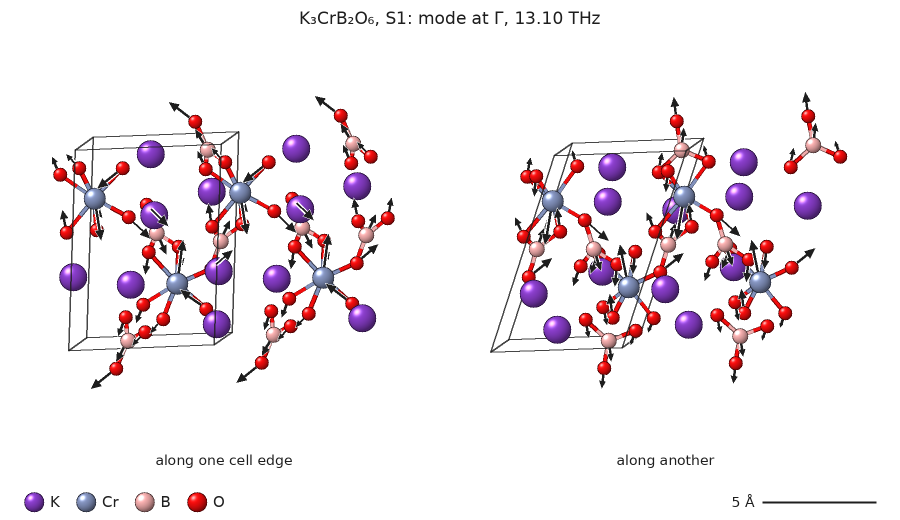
The mode at Γ in which Cr carries most of the motion, in S1: 13.10 THz (437 cm⁻¹). By kinetic energy it is 57% Cr and 36% O. The arrows give the atoms' displacements, much enlarged and seen along two edges of the cell. Those under 15% of the largest are left out.

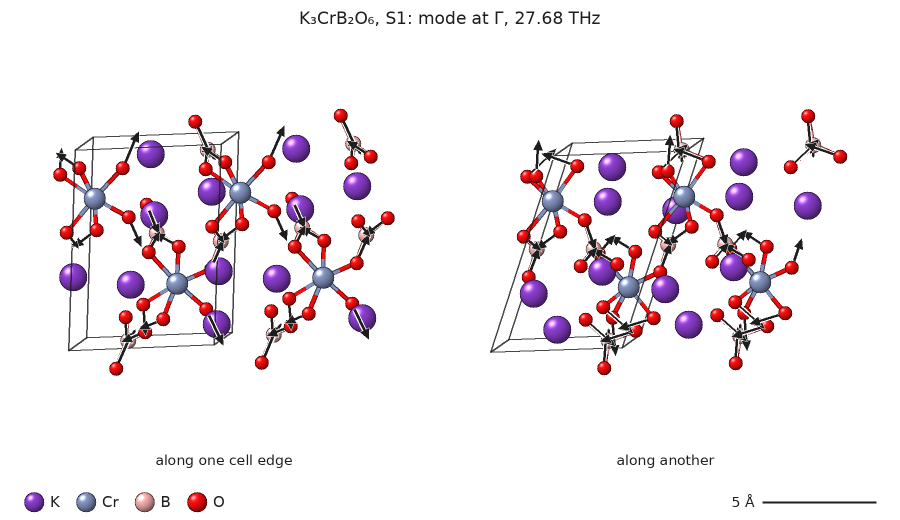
The mode at Γ in which O carries most of the motion, in S1: 27.68 THz (923 cm⁻¹). By kinetic energy it is 99% O. The arrows give the atoms' displacements, much enlarged and seen along two edges of the cell. Those under 15% of the largest are left out.

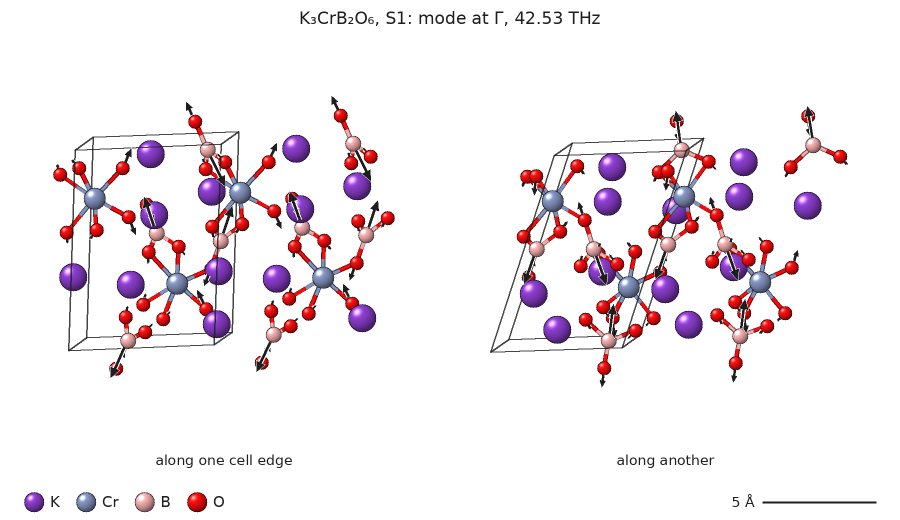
The highest mode at Γ, in S1: 42.53 THz (1419 cm⁻¹). By kinetic energy it is 73% B and 27% O. The arrows give the atoms' displacements, much enlarged and seen along two edges of the cell. Those under 15% of the largest are left out.

## S2, at +0.5 meV/atom

Harmonic phonons, in a supercell of 72 atoms: the mean frequency is 13.53 THz and the highest 42.72 THz.
At Γ, in THz: 0.00 0.00 0.00 0.46 1.96 2.17 2.49 2.71 2.88 3.14 3.76 3.80 4.01 4.02 4.28 4.43 4.75 4.83 5.07 5.30 5.41 5.43 5.65 5.99 6.24 6.25 6.38 6.86 7.55 7.70 7.74 7.88 8.38 8.53 8.68 9.32 9.35 9.79 10.08 10.42 10.51 11.29 11.64 11.86 12.64 12.96 13.06 13.22 16.85 16.97 16.98 17.04 19.93 20.38 20.50 21.13 22.14 22.37 23.19 23.41 27.66 27.79 27.88 27.89 35.18 35.32 35.52 35.69 39.30 39.48 39.50 42.72
At the few wave vectors tested for instability, no mode lies below 0.3i THz.
The zero-point energy is 84.0 meV/atom. The vibrational free energy is 53.4 meV/atom at 300 K and -153.0 at 900 K, with entropies of 2.43 and 5.18 k per atom.

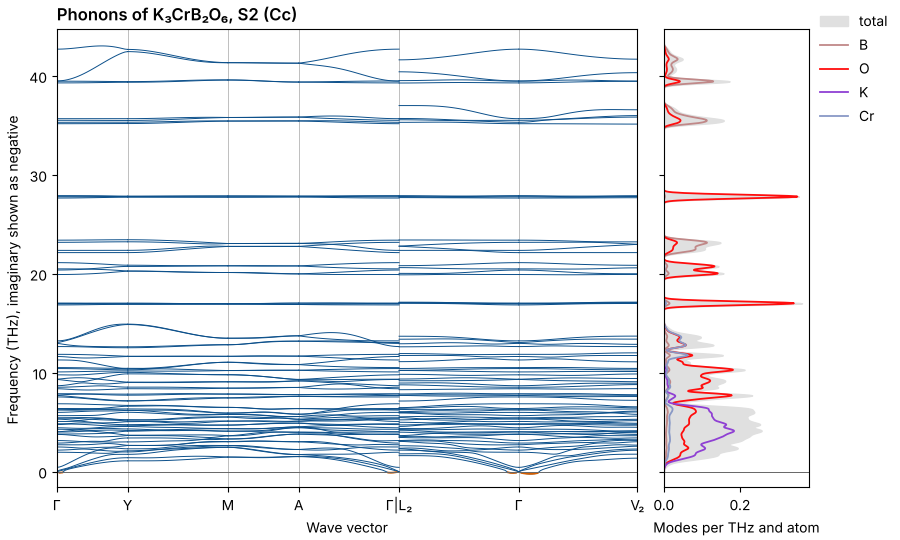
The phonon dispersion of S2, at +0.5 meV/atom, and its density of states by element, from finite displacements in a supercell of 768 atoms in the learned potential, with no splitting of longitudinal and transverse optical modes at Γ. A branch dips to 0.23i THz, but only where it is interpolated: at the wave vectors that the supercell holds, none is imaginary. The top tenth of the frequency range, which ends near 43.1 THz, is 74% B and 25% O by kinetic energy, and the lowest 15% of the modes are 59% K and 29% O.

## S3, at +0.5 meV/atom

Harmonic phonons, in a supercell of 72 atoms: the mean frequency is 13.53 THz and the highest 42.74 THz.
At Γ, in THz: 0.00 0.00 0.00 0.38 2.18 2.19 2.26 2.69 2.81 2.91 3.64 3.76 3.94 3.98 4.26 4.39 4.76 4.85 4.99 5.21 5.36 5.44 5.66 5.95 6.24 6.28 6.39 6.89 7.62 7.72 7.74 7.84 8.35 8.50 8.70 9.26 9.33 9.78 10.05 10.41 10.49 11.24 11.59 11.80 12.67 13.00 13.04 13.20 16.84 16.96 16.98 17.03 19.94 20.41 20.52 21.14 22.23 22.27 23.26 23.35 27.67 27.80 27.89 27.89 35.34 35.40 35.50 35.55 39.31 39.49 39.51 42.74
At the few wave vectors tested for instability, no mode lies below 0.3i THz.
The zero-point energy is 83.9 meV/atom. The vibrational free energy is 53.7 meV/atom at 300 K and -151.9 at 900 K, with entropies of 2.42 and 5.17 k per atom.

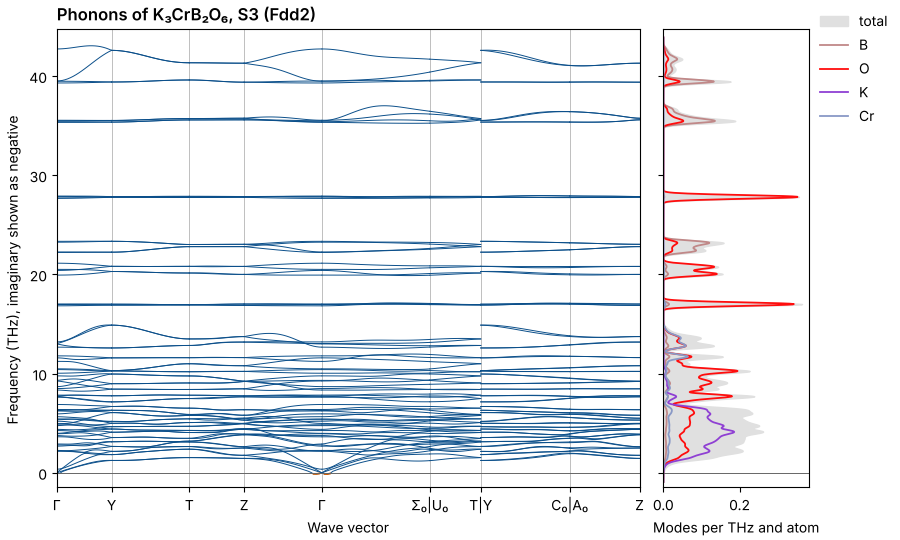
The phonon dispersion of S3, at +0.5 meV/atom, and its density of states by element, from finite displacements in a supercell of 768 atoms in the learned potential, with no splitting of longitudinal and transverse optical modes at Γ. A branch dips to 0.12i THz, but only where it is interpolated: at the wave vectors that the supercell holds, none is imaginary. The top tenth of the frequency range, which ends near 43.1 THz, is 74% B and 25% O by kinetic energy, and the lowest 15% of the modes are 60% K and 29% O.
